# Powder patterns and thermal motion: LuTa3SeBr22, polymorph S2

DFT here is VASP in r²SCAN+rVV10.

The nominal charges in LuTa3SeBr22 are Lu +3, Ta +5, Se +4 and Br -1.

The phonons here are calculated in the learned interatomic potential that was used for the structure search.

A powder pattern is how a laboratory would recognise the phase. The lines' places follow from the cell by Bragg's law, λ = 2d sin θ, and their strengths from the structure factor F = Σ f·exp(−2π² g·U·g)·exp(2πi g·r), summed over the atoms. Here g is the reciprocal vector of length 1/d, r an atom's place, U its tensor of mean square displacements, and f its scattering strength. For X-rays f starts at the atomic number and falls with sin θ/λ, and for neutrons it's a fixed length, which doesn't grow with the atomic number. Both come from standard tables for neutral, natural atoms. The wavelength is set to λ = 1.5406 Å (copper Kα₁) throughout.

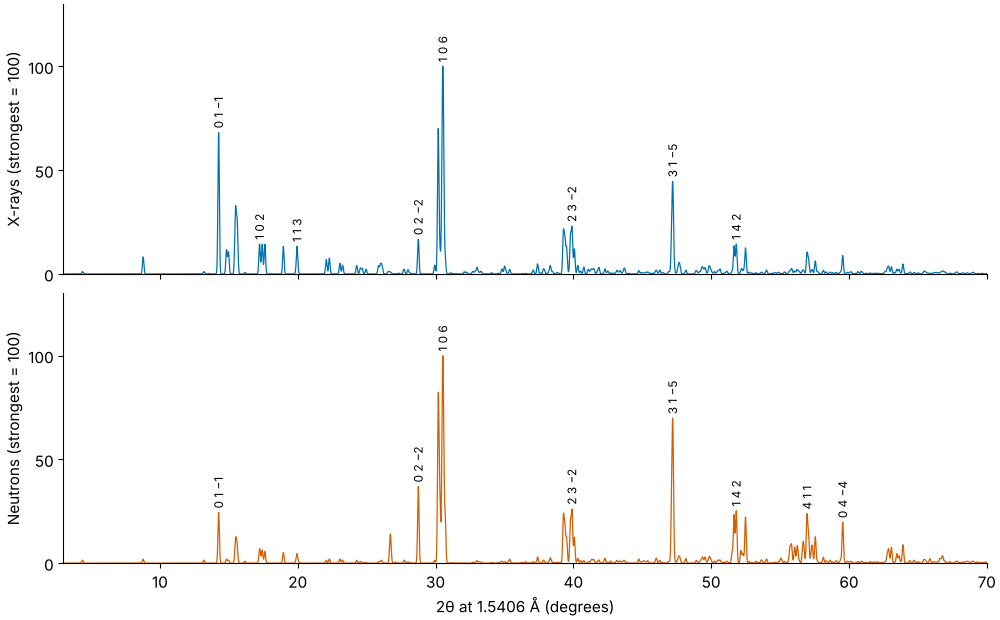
The calculated powder pattern of S2, for X-rays (top) and neutrons (bottom). Lines are given a full width of 0.12°, and some strong peaks are labelled, in the conventional cell of S2, by the reflection that adds the most at their top.

## Polymorph S2

DFT's static cell, in P1, has a = 6.593, b = 7.200 and c = 19.908 Å, with α = 89.9°, β = 89.7° and γ = 63.3°. The thermal strain comes from the learned potential's phonons in twelve strained cells. To first order it is the elastic compliance times Σ E·γ/V, where E is a mode's energy with its zero-point part, γ its Grüneisen tensor and V the volume. At 300 K that gives 1.19%, 1.30% and 1.06% along a, b and c. The cell then has a = 6.671, b = 7.293 and c = 20.120 Å, with α = 89.8°, β = 89.7° and γ = 63.5°, which is 3.7% larger in volume. The fractional coordinates are left as DFT's.

### Thermal motion

An atom of mass m has U = Σ E·e·e*/(m·ω²), averaged over the mesh's wave vectors and summed over the branches, where E is a mode's energy with its zero-point part and e the atom's part of its eigenvector. These come from the learned potential's harmonic phonons, on a mesh of 14×12×4. A finite mesh misses a little of the longest waves' motion. At 300 K the distinct sites have the following, in Å², with B = 8π²U for the mean.

| Element and Wyckoff letter | x | y | z | Least U | Middle | Greatest | Mean U | B |
| --- | --- | --- | --- | --- | --- | --- | --- | --- |
| Se a | 0.5357 | 0.5235 | 0.0778 | 0.0165 | 0.0183 | 0.0187 | 0.0178 | 1.41 |
| Br a | 0.4138 | 0.1189 | 0.9256 | 0.0180 | 0.0317 | 0.0465 | 0.0321 | 2.53 |
| Br a | 0.2072 | 0.8508 | 0.1545 | 0.0174 | 0.0205 | 0.0363 | 0.0247 | 1.95 |
| Br a | 0.4518 | 0.2915 | 0.6176 | 0.0196 | 0.0307 | 0.0365 | 0.0289 | 2.28 |
| Br a | 0.4751 | 0.9557 | 0.7502 | 0.0171 | 0.0203 | 0.0299 | 0.0224 | 1.77 |
| Br a | 0.0543 | 0.8682 | 0.6645 | 0.0196 | 0.0329 | 0.0374 | 0.0300 | 2.37 |
| Br a | 0.6654 | 0.9403 | 0.2623 | 0.0180 | 0.0199 | 0.0315 | 0.0231 | 1.83 |
| Br a | 0.3114 | 0.6689 | 0.9794 | 0.0183 | 0.0315 | 0.0375 | 0.0291 | 2.30 |
| Br a | 0.3217 | 0.3082 | 0.1139 | 0.0163 | 0.0194 | 0.0345 | 0.0234 | 1.84 |
| Br a | 0.5721 | 0.7664 | 0.5803 | 0.0200 | 0.0347 | 0.0412 | 0.0320 | 2.52 |
| Br a | 0.0960 | 0.0116 | 0.3454 | 0.0187 | 0.0363 | 0.0383 | 0.0311 | 2.46 |
| Br a | 0.3828 | 0.4614 | 0.7939 | 0.0187 | 0.0322 | 0.0379 | 0.0296 | 2.34 |
| Br a | 0.7708 | 0.3876 | 0.2011 | 0.0175 | 0.0217 | 0.0325 | 0.0239 | 1.89 |
| Br a | 0.0214 | 0.2172 | 0.5337 | 0.0186 | 0.0330 | 0.0407 | 0.0307 | 2.43 |
| Br a | 0.6993 | 0.5884 | 0.3907 | 0.0187 | 0.0346 | 0.0397 | 0.0310 | 2.45 |
| Br a | 0.8308 | 0.2343 | 0.0223 | 0.0179 | 0.0307 | 0.0350 | 0.0279 | 2.20 |
| Br a | 0.1265 | 0.6667 | 0.4786 | 0.0178 | 0.0332 | 0.0412 | 0.0307 | 2.43 |
| Br a | 0.8641 | 0.5655 | 0.8781 | 0.0202 | 0.0336 | 0.0417 | 0.0318 | 2.51 |
| Br a | 0.2052 | 0.4975 | 0.3061 | 0.0181 | 0.0206 | 0.0368 | 0.0251 | 1.98 |
| Br a | 0.9880 | 0.0358 | 0.8440 | 0.0188 | 0.0322 | 0.0400 | 0.0303 | 2.40 |
| Br a | 0.9594 | 0.3726 | 0.7095 | 0.0173 | 0.0200 | 0.0309 | 0.0227 | 1.80 |
| Br a | 0.7418 | 0.7616 | 0.0674 | 0.0166 | 0.0194 | 0.0318 | 0.0226 | 1.78 |
| Br a | 0.5837 | 0.1098 | 0.4342 | 0.0185 | 0.0326 | 0.0432 | 0.0314 | 2.48 |
| Lu a | 0.9835 | 0.6285 | 0.1874 | 0.0174 | 0.0178 | 0.0256 | 0.0203 | 1.60 |
| Ta a | 0.2613 | 0.0651 | 0.6301 | 0.0169 | 0.0194 | 0.0216 | 0.0193 | 1.52 |
| Ta a | 0.1753 | 0.2659 | 0.8288 | 0.0167 | 0.0182 | 0.0221 | 0.0190 | 1.50 |
| Ta a | 0.8901 | 0.8150 | 0.3811 | 0.0168 | 0.0183 | 0.0203 | 0.0185 | 1.46 |

| T (K) | Mean U of Se | Mean U of Br | Mean U of Lu | Mean U of Ta |
| --- | --- | --- | --- | --- |
| 0 | 0.0019 | 0.0028 | 0.0016 | 0.0014 |
| 100 | 0.0063 | 0.0097 | 0.0070 | 0.0065 |
| 200 | 0.0120 | 0.0188 | 0.0136 | 0.0127 |
| 300 | 0.0178 | 0.0279 | 0.0203 | 0.0189 |
| 400 | 0.0236 | 0.0372 | 0.0270 | 0.0252 |
| 600 | 0.0354 | 0.0556 | 0.0405 | 0.0377 |
| 900 | 0.0530 | 0.0834 | 0.0607 | 0.0565 |

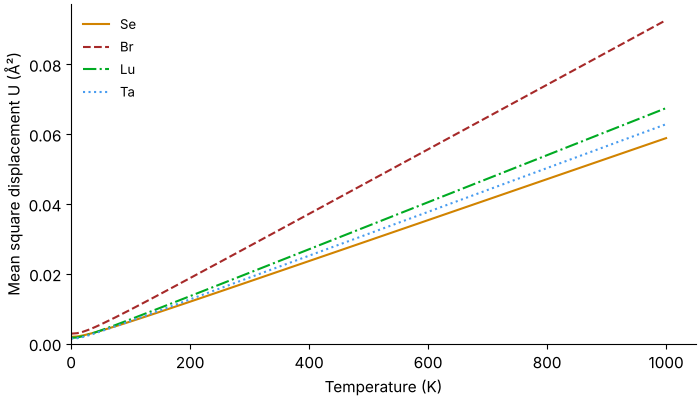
The harmonic mean square displacement along one direction in S2, averaged over directions and over each element's atoms. What remains at 0 K is zero-point motion.

### The strongest X-ray line, worked through

For 1 0 6, d = 2.9289 Å, so 2θ = 30.50° and sin θ/λ = 0.1707 per Å. Each element's sum is over its atoms in the calculated cell of 27, and holds their phases and thermal factors.

| Element | f (electrons) | Sum, real part | Imaginary part |
| --- | --- | --- | --- |
| Se | 28.23 | 0.959 | 0.017 |
| Br | 29.10 | 14.533 | 9.699 |
| Lu | 62.04 | 0.743 | 0.599 |
| Ta | 63.71 | 1.924 | 1.881 |

Adding f times each sum gives |F| = 758.9 electrons. The line's strength is |F|² times the number of equivalent reflections, 2, times the Lorentz and polarisation factor (1 + cos²2θ)/(sin²θ·cos θ) = 26.1. Neutrons have the same form without the factor 1 + cos²2θ.

### Lines

From 2θ = 3.1° to 70°, 213 distinct reflections reach 1% of the strongest for X-rays or for neutrons. These are the 150 strongest. Reflections that overlap are listed apart.

| h k l | d (Å) | 2θ (°) | Equivalents | X-ray F (electrons) | X-ray strength (strongest = 100) | Neutron F (fm) | Neutron strength (strongest = 100) |
| --- | --- | --- | --- | --- | --- | --- | --- |
| 0 0 1 | 20.1192 | 4.39 | 2 | 13.9 | 1.7 | 3.3 | 2.2 |
| 0 0 2 | 10.0596 | 8.78 | 2 | 74.9 | 12.6 | 7.5 | 2.9 |
| 0 0 3 | 6.7064 | 13.19 | 2 | 42.9 | 1.8 | 9.8 | 2.2 |
| 0 1 1 | 6.2075 | 14.26 | 2 | 81.0 | 5.5 | 8.5 | 1.4 |
| 0 1 −1 | 6.2051 | 14.26 | 2 | 343.2 | 99.3 | 42.9 | 35.5 |
| 1 0 0 | 5.9677 | 14.83 | 2 | 150.8 | 17.7 | 12.7 | 2.9 |
| 1 1 0 | 5.9115 | 14.97 | 2 | 145.1 | 16.1 | 11.1 | 2.2 |
| 1 0 1 | 5.7284 | 15.46 | 2 | 152.0 | 16.5 | 12.6 | 2.6 |
| 1 0 −1 | 5.7144 | 15.49 | 2 | 215.4 | 33.1 | 30.0 | 14.7 |
| 1 1 1 | 5.6795 | 15.59 | 2 | 197.7 | 27.5 | 27.5 | 12.3 |
| 1 1 −1 | 5.6640 | 15.63 | 2 | 140.3 | 13.8 | 10.4 | 1.7 |
| 1 0 2 | 5.1427 | 17.23 | 2 | 194.9 | 21.8 | 27.5 | 10.1 |
| 1 1 −2 | 5.0854 | 17.42 | 2 | 194.9 | 21.3 | 26.4 | 9.1 |
| 0 0 4 | 5.0298 | 17.62 | 2 | 200.6 | 22.0 | 25.8 | 8.5 |
| 0 1 3 | 4.6781 | 18.96 | 2 | 196.7 | 18.2 | 25.6 | 7.2 |
| 0 1 −3 | 4.6750 | 18.97 | 2 | 69.6 | 2.3 | 7.1 | 0.6 |
| 1 0 −3 | 4.4483 | 19.94 | 2 | 151.8 | 9.8 | 18.3 | 3.4 |
| 1 1 3 | 4.4457 | 19.96 | 2 | 159.1 | 10.7 | 18.5 | 3.4 |
| 0 0 5 | 4.0238 | 22.07 | 2 | 175.9 | 10.6 | 15.9 | 2.1 |
| 0 1 4 | 3.9848 | 22.29 | 2 | 183.4 | 11.3 | 17.6 | 2.5 |
| 1 0 4 | 3.8545 | 23.06 | 2 | 158.8 | 7.9 | 19.8 | 3.0 |
| 1 1 −4 | 3.8213 | 23.26 | 2 | 145.4 | 6.5 | 17.3 | 2.2 |
| 1 −1 0 | 3.6631 | 24.28 | 2 | 149.1 | 6.3 | 17.7 | 2.1 |
| 1 2 0 | 3.6242 | 24.54 | 2 | 123.6 | 4.2 | 13.2 | 1.2 |
| 1 −1 1 | 3.6054 | 24.67 | 2 | 120.2 | 3.9 | 7.9 | 0.4 |
| 1 2 −1 | 3.5646 | 24.96 | 2 | 110.2 | 3.2 | 5.3 | 0.2 |
| 1 −1 2 | 3.4447 | 25.84 | 2 | 121.7 | 3.7 | 8.0 | 0.4 |
| −1 1 2 | 3.4394 | 25.88 | 2 | 105.4 | 2.7 | 10.9 | 0.7 |
| 0 1 5 | 3.4259 | 25.99 | 2 | 90.7 | 2.0 | 6.9 | 0.3 |
| 0 1 −5 | 3.4239 | 26.00 | 2 | 129.8 | 4.1 | 11.5 | 0.8 |
| 1 2 2 | 3.4134 | 26.08 | 2 | 138.4 | 4.6 | 17.1 | 1.7 |
| 1 2 −2 | 3.4059 | 26.14 | 2 | 108.2 | 2.8 | 5.2 | 0.2 |
| 0 0 6 | 3.3532 | 26.56 | 2 | 85.4 | 1.7 | 6.3 | 0.2 |
| 2 1 0 | 3.3352 | 26.71 | 2 | 57.6 | 0.8 | 41.1 | 9.6 |
| 1 1 5 | 3.3342 | 26.72 | 2 | 29.6 | 0.2 | 30.9 | 5.4 |
| 1 0 −5 | 3.3294 | 26.75 | 2 | 50.1 | 0.6 | 37.0 | 7.7 |
| 1 −1 3 | 3.2180 | 27.70 | 2 | 115.2 | 2.8 | 12.7 | 0.9 |
| 1 2 −3 | 3.1838 | 28.00 | 2 | 123.7 | 3.2 | 13.4 | 0.9 |
| 0 2 2 | 3.1038 | 28.74 | 2 | 136.0 | 3.6 | 14.1 | 1.0 |
| 0 2 −2 | 3.1026 | 28.75 | 2 | 335.0 | 22.1 | 105.3 | 54.9 |
| 0 1 −6 | 2.9816 | 29.94 | 2 | 170.0 | 5.2 | 16.9 | 1.3 |
| −1 1 4 | 2.9577 | 30.19 | 2 | 747.9 | 99.2 | 147.0 | 97.5 |
| 2 0 1 | 2.9535 | 30.24 | 2 | 239.6 | 10.2 | 84.1 | 31.8 |
| 1 2 4 | 2.9452 | 30.32 | 2 | 285.5 | 14.3 | 93.3 | 38.9 |
| 0 2 3 | 2.9344 | 30.44 | 2 | 174.9 | 5.3 | 17.9 | 1.4 |
| 1 0 6 | 2.9289 | 30.50 | 2 | 758.9 | 100.0 | 150.3 | 100.0 |
| 2 2 −1 | 2.9222 | 30.57 | 2 | 740.8 | 94.8 | 144.6 | 92.2 |
| 1 1 −6 | 2.9104 | 30.70 | 2 | 266.4 | 12.2 | 89.3 | 34.9 |
| 2 0 −3 | 2.7217 | 32.88 | 2 | 113.9 | 1.9 | 10.4 | 0.4 |
| 1 −1 5 | 2.7120 | 33.00 | 2 | 151.5 | 3.4 | 21.1 | 1.7 |
| 1 2 −5 | 2.6883 | 33.30 | 2 | 116.0 | 1.9 | 15.0 | 0.8 |
| 2 1 5 | 2.5746 | 34.82 | 2 | 159.6 | 3.3 | 16.4 | 0.9 |
| 2 0 −4 | 2.5612 | 35.01 | 2 | 157.9 | 3.2 | 14.9 | 0.8 |
| 2 1 −5 | 2.5611 | 35.01 | 2 | 137.5 | 2.4 | 10.0 | 0.3 |
| 2 2 4 | 2.5539 | 35.11 | 2 | 119.5 | 1.8 | 6.1 | 0.1 |
| 0 2 5 | 2.5349 | 35.38 | 2 | 157.0 | 3.1 | 28.2 | 2.7 |
| 2 0 5 | 2.4019 | 37.41 | 2 | 212.3 | 5.0 | 34.6 | 3.6 |
| 2 2 −5 | 2.3764 | 37.83 | 2 | 169.3 | 3.1 | 26.3 | 2.1 |
| 0 1 8 | 2.3471 | 38.32 | 2 | 167.5 | 3.0 | 21.5 | 1.3 |
| 0 1 −8 | 2.3461 | 38.34 | 2 | 148.9 | 2.3 | 27.6 | 2.2 |
| −1 2 3 | 2.2921 | 39.28 | 2 | 539.0 | 29.0 | 108.3 | 32.6 |
| 2 −1 2 | 2.2862 | 39.38 | 2 | 481.0 | 23.0 | 92.7 | 23.8 |
| −2 1 2 | 2.2829 | 39.44 | 2 | 191.3 | 3.6 | 32.6 | 2.9 |
| 1 3 3 | 2.2789 | 39.51 | 2 | 419.7 | 17.4 | 78.5 | 16.9 |
| 1 −1 7 | 2.2638 | 39.79 | 2 | 507.0 | 25.0 | 101.0 | 27.7 |
| 2 3 2 | 2.2615 | 39.83 | 2 | 191.6 | 3.6 | 30.9 | 2.6 |
| 2 3 −2 | 2.2573 | 39.91 | 2 | 568.3 | 31.2 | 115.1 | 35.7 |
| 1 2 −7 | 2.2482 | 40.07 | 2 | 438.8 | 18.4 | 83.6 | 18.7 |
| 0 0 9 | 2.2355 | 40.31 | 2 | 185.0 | 3.2 | 26.0 | 1.8 |
| 2 0 6 | 2.2341 | 40.34 | 2 | 186.0 | 3.3 | 25.6 | 1.7 |
| 2 0 −6 | 2.2241 | 40.53 | 2 | 143.3 | 1.9 | 25.2 | 1.7 |
| −2 1 3 | 2.2120 | 40.76 | 2 | 172.5 | 2.7 | 20.5 | 1.1 |
| 2 2 −6 | 2.2118 | 40.76 | 2 | 159.9 | 2.4 | 17.5 | 0.8 |
| 2 3 3 | 2.1942 | 41.10 | 2 | 145.8 | 1.9 | 14.5 | 0.5 |
| 2 1 7 | 2.1830 | 41.32 | 2 | 147.7 | 1.9 | 29.4 | 2.2 |
| 3 2 1 | 2.1761 | 41.46 | 2 | 154.4 | 2.1 | 26.9 | 1.8 |
| 0 2 7 | 2.1573 | 41.84 | 2 | 181.0 | 2.8 | 25.3 | 1.6 |
| 0 2 −7 | 2.1559 | 41.87 | 2 | 156.2 | 2.1 | 17.8 | 0.8 |
| 3 2 −2 | 2.1353 | 42.29 | 2 | 209.9 | 3.7 | 38.1 | 3.5 |
| 0 3 2 | 2.1260 | 42.49 | 2 | 145.6 | 1.8 | 14.3 | 0.5 |
| 1 1 9 | 2.0945 | 43.16 | 2 | 175.8 | 2.5 | 28.3 | 1.9 |
| 3 2 3 | 2.0831 | 43.40 | 2 | 147.1 | 1.7 | 22.0 | 1.1 |
| −1 1 8 | 2.0710 | 43.67 | 2 | 160.2 | 2.0 | 25.5 | 1.5 |
| 0 3 −3 | 2.0684 | 43.73 | 2 | 161.2 | 2.0 | 13.4 | 0.4 |
| −2 1 5 | 2.0237 | 44.75 | 2 | 182.8 | 2.5 | 36.8 | 3.0 |
| 3 3 0 | 1.9705 | 46.02 | 2 | 193.4 | 2.6 | 38.7 | 3.2 |
| 2 0 8 | 1.9273 | 47.12 | 2 | 152.3 | 1.5 | 32.6 | 2.1 |
| 3 2 5 | 1.9263 | 47.14 | 2 | 656.5 | 28.6 | 149.4 | 45.0 |
| 2 −1 6 | 1.9252 | 47.17 | 2 | 196.7 | 2.6 | 34.5 | 2.4 |
| 3 1 −5 | 1.9235 | 47.21 | 2 | 658.7 | 28.7 | 149.3 | 44.8 |
| 0 1 10 | 1.9229 | 47.23 | 2 | 623.3 | 25.7 | 143.9 | 41.6 |
| 0 1 −10 | 1.9222 | 47.25 | 2 | 174.2 | 2.0 | 25.0 | 1.3 |
| 2 2 8 | 1.9202 | 47.30 | 2 | 164.2 | 1.8 | 23.0 | 1.1 |
| 2 0 −8 | 1.9188 | 47.34 | 2 | 168.4 | 1.9 | 24.9 | 1.2 |
| 1 0 10 | 1.9091 | 47.59 | 2 | 174.7 | 2.0 | 29.9 | 1.8 |
| 1 1 10 | 1.9076 | 47.63 | 2 | 196.0 | 2.5 | 28.6 | 1.6 |
| −1 1 9 | 1.9062 | 47.67 | 2 | 180.3 | 2.1 | 23.4 | 1.1 |
| 1 2 9 | 1.9056 | 47.69 | 2 | 183.9 | 2.2 | 25.0 | 1.2 |
| 1 0 −10 | 1.9039 | 47.73 | 2 | 174.5 | 2.0 | 21.9 | 0.9 |
| 2 3 −6 | 1.9034 | 47.74 | 2 | 163.0 | 1.7 | 27.7 | 1.5 |
| 3 3 −3 | 1.8880 | 48.16 | 2 | 211.0 | 2.8 | 41.3 | 3.3 |
| 2 1 9 | 1.8615 | 48.89 | 2 | 172.3 | 1.8 | 24.4 | 1.1 |
| 3 0 −4 | 1.8470 | 49.30 | 2 | 214.7 | 2.8 | 30.8 | 1.8 |
| 0 2 9 | 1.8446 | 49.37 | 2 | 222.4 | 3.0 | 36.8 | 2.5 |
| 3 1 6 | 1.8416 | 49.45 | 2 | 182.7 | 2.0 | 23.1 | 1.0 |
| 3 3 4 | 1.8379 | 49.56 | 2 | 275.3 | 4.5 | 48.2 | 4.3 |
| 0 0 11 | 1.8290 | 49.81 | 2 | 174.7 | 1.8 | 23.5 | 1.0 |
| 3 2 −6 | 1.8277 | 49.85 | 2 | 257.7 | 3.9 | 42.8 | 3.4 |
| 0 3 6 | 1.8252 | 49.93 | 2 | 180.5 | 1.9 | 28.7 | 1.5 |
| −2 1 7 | 1.8145 | 50.24 | 2 | 175.0 | 1.8 | 27.9 | 1.4 |
| 2 4 1 | 1.8053 | 50.51 | 2 | 181.1 | 1.9 | 32.6 | 1.9 |
| −1 3 2 | 1.7724 | 51.52 | 2 | 135.4 | 1.0 | 64.4 | 7.2 |
| 2 −2 3 | 1.7679 | 51.66 | 2 | 611.2 | 20.1 | 141.6 | 34.7 |
| 1 4 2 | 1.7629 | 51.82 | 2 | 618.7 | 20.5 | 145.0 | 36.2 |
| 1 −2 8 | 1.7524 | 52.15 | 2 | 153.6 | 1.2 | 69.4 | 8.2 |
| 2 4 −3 | 1.7478 | 52.30 | 2 | 104.0 | 0.6 | 57.7 | 5.6 |
| 1 3 −8 | 1.7419 | 52.49 | 2 | 600.5 | 18.7 | 140.5 | 33.2 |
| 2 4 4 | 1.7067 | 53.66 | 2 | 150.4 | 1.1 | 33.5 | 1.8 |
| 3 −1 1 | 1.6968 | 54.00 | 2 | 186.0 | 1.7 | 36.6 | 2.1 |
| 2 2 10 | 1.6671 | 55.04 | 2 | 81.1 | 0.3 | 43.2 | 2.9 |
| −3 1 3 | 1.6486 | 55.71 | 2 | 196.2 | 1.7 | 82.8 | 10.5 |
| 0 3 8 | 1.6456 | 55.82 | 2 | 232.1 | 2.4 | 88.6 | 12.0 |
| 3 0 7 | 1.6391 | 56.06 | 2 | 207.8 | 1.9 | 85.5 | 11.1 |
| 1 2 11 | 1.6351 | 56.21 | 2 | 137.2 | 0.8 | 36.3 | 2.0 |
| 3 4 3 | 1.6340 | 56.25 | 2 | 192.3 | 1.6 | 81.4 | 10.0 |
| 0 1 −12 | 1.6236 | 56.65 | 2 | 234.6 | 2.4 | 89.7 | 12.0 |
| 3 3 −7 | 1.6214 | 56.73 | 2 | 185.6 | 1.5 | 80.5 | 9.6 |
| −2 1 9 | 1.6157 | 56.95 | 2 | 179.4 | 1.4 | 74.2 | 8.1 |
| 4 1 1 | 1.6156 | 56.95 | 2 | 540.4 | 12.6 | 128.1 | 24.3 |
| 3 −1 4 | 1.6143 | 57.00 | 2 | 165.1 | 1.2 | 35.7 | 1.9 |
| 2 3 9 | 1.6127 | 57.06 | 2 | 455.6 | 8.9 | 108.9 | 17.5 |
| 2 1 11 | 1.6073 | 57.27 | 2 | 172.3 | 1.3 | 71.1 | 7.4 |
| 2 3 −9 | 1.6060 | 57.33 | 2 | 159.5 | 1.1 | 35.5 | 1.8 |
| 4 3 −1 | 1.6053 | 57.35 | 2 | 148.1 | 0.9 | 70.9 | 7.4 |
| 2 1 −11 | 1.6001 | 57.55 | 2 | 474.4 | 9.5 | 113.9 | 18.9 |
| 4 2 4 | 1.5854 | 58.14 | 2 | 240.8 | 2.4 | 52.0 | 3.9 |
| 4 1 −3 | 1.5731 | 58.64 | 2 | 182.5 | 1.3 | 39.5 | 2.2 |
| 3 3 8 | 1.5549 | 59.39 | 2 | 197.6 | 1.5 | 41.0 | 2.3 |
| 0 4 −4 | 1.5513 | 59.54 | 2 | 585.4 | 13.4 | 144.2 | 28.7 |
| −2 2 8 | 1.4789 | 62.78 | 2 | 291.4 | 2.9 | 64.5 | 5.3 |
| 4 0 2 | 1.4768 | 62.88 | 2 | 365.4 | 4.6 | 82.7 | 8.7 |
| 2 4 8 | 1.4726 | 63.08 | 2 | 383.4 | 5.1 | 93.2 | 11.0 |
| 2 0 12 | 1.4645 | 63.47 | 2 | 313.5 | 3.3 | 72.6 | 6.6 |
| 4 4 −2 | 1.4611 | 63.63 | 2 | 293.0 | 2.9 | 60.9 | 4.6 |
| 4 1 −6 | 1.4560 | 63.88 | 2 | 186.0 | 1.2 | 44.3 | 2.4 |
| 4 3 6 | 1.4553 | 63.92 | 2 | 152.0 | 0.8 | 39.0 | 1.9 |
| 2 2 −12 | 1.4552 | 63.92 | 2 | 352.7 | 4.2 | 83.4 | 8.6 |
| −1 4 1 | 1.4167 | 65.88 | 2 | 63.8 | 0.1 | 44.6 | 2.4 |
| 1 −3 9 | 1.4029 | 66.61 | 2 | 53.6 | 0.1 | 41.3 | 2.0 |
| 2 5 −4 | 1.3998 | 66.78 | 2 | 62.4 | 0.1 | 46.3 | 2.5 |

## Limits

As a test, six supercells were drawn from the harmonic phonons' own distribution of displacements, with zero-point motion. This is the rms force that the harmonic constants miss in them, as a share of the whole, at the first of 100, 300 and 600 K where it passes 40%. The test's supercell is smaller than the phonons', and has harmonic constants of its own. A large share need not shift an element's mean frequency much.

| T (K) | All atoms of S2 | Se | Br | Lu | Ta |
| --- | --- | --- | --- | --- | --- |
| 600 | 40% | 32% | 43% | 38% | 33% |

Texture, absorption, anomalous scattering and diffuse scattering are left out. With the force constants interpolated between the supercell's own wave vectors, S2 has imaginary modes down to 0.14i THz, which are left out of any sum that meets them. At q = (−1/26, 3/26, −3/26) in the conventional cell's reciprocal axes, interpolation gives 0.14i THz, and a supercell that holds that wave vector gives 0.24 THz. So that mode is an artefact of the interpolation. For Br in S2 43% of the rms force isn't harmonic at 600 K, so that element's motion is rough from there. No separate long-range electric term is added to the phonons, so the splitting of longitudinal from transverse optical modes is missing at Γ and rough near it.
